# Raman spectrum: KH2Pb2AuO4, polymorph F3

The nominal charges in KH2Pb2AuO4 are K +1, H +1, Pb +2, Au +1 and O -2.

The state of this polymorph that was run is F3-1.

## The Raman tensors

A vibration scatters light if it changes the polarisability. The modes are from r²SCAN+rVV10. Third-order perturbation theory in r²SCAN, in our DFT code, gives how a shift of each atom changes the cell's polarisability. It also gives an estimate of its own error.

It returned these slopes of the polarisability in Å², for a shift of each atom along each axis, and 0.318 Å² as its estimate of any one's error. They were then made to sum to zero over the atoms, and averaged over the symmetry.

| Atom | Shift | xx | yy | zz | yz | xz | xy |
| --- | --- | --- | --- | --- | --- | --- | --- |
| H1 | x | -2.3370 | -2.9424 | -1.3250 | -0.0788 | 0.5473 | 0.8766 |
| H1 | y | 4.9726 | 4.4658 | 1.3532 | 0.9005 | -1.0789 | -3.2489 |
| H1 | z | -0.0550 | -0.2691 | 0.3564 | -0.2574 | -0.0248 | 0.4577 |
| H2 | x | -0.9076 | -1.1493 | -0.4099 | -0.2146 | 0.4580 | 0.1720 |
| H2 | y | 4.6241 | 4.8370 | 2.9359 | 2.3432 | -2.9925 | -2.5613 |
| H2 | z | 1.1242 | 2.2372 | 0.9245 | 0.5307 | -0.8267 | -0.9949 |
| H3 | x | 2.3370 | 2.9424 | 1.3250 | -0.0788 | -0.5473 | 0.8766 |
| H3 | y | 4.9726 | 4.4658 | 1.3532 | -0.9005 | -1.0789 | 3.2489 |
| H3 | z | 0.0550 | 0.2691 | -0.3564 | -0.2574 | 0.0248 | 0.4577 |
| H4 | x | 0.9076 | 1.1493 | 0.4099 | -0.2146 | -0.4580 | 0.1720 |
| H4 | y | 4.6241 | 4.8370 | 2.9359 | -2.3432 | -2.9925 | 2.5613 |
| H4 | z | -1.1242 | -2.2372 | -0.9245 | 0.5307 | 0.8267 | -0.9949 |
| H5 | x | -2.2989 | -2.8083 | -1.1560 | 0.0003 | 0.9729 | 0.8561 |
| H5 | y | 4.8003 | 4.2484 | 1.0976 | 0.8773 | -1.9368 | -3.0866 |
| H5 | z | -0.3095 | -0.1601 | 0.4691 | -0.3719 | -0.1060 | 0.3572 |
| H6 | x | -3.1045 | -0.5806 | -2.3332 | -0.1238 | -0.5114 | 0.0062 |
| H6 | y | -0.1983 | -0.0072 | -0.0976 | 0.3351 | -0.1591 | 0.0461 |
| H6 | z | -3.8137 | -0.2649 | -2.9464 | -0.2787 | -2.4998 | -0.0727 |
| H7 | x | 2.2989 | 2.8083 | 1.1560 | 0.0003 | -0.9729 | 0.8561 |
| H7 | y | 4.8003 | 4.2484 | 1.0976 | -0.8773 | -1.9368 | 3.0866 |
| H7 | z | 0.3095 | 0.1601 | -0.4691 | -0.3719 | 0.1060 | 0.3572 |
| H8 | x | 3.1045 | 0.5806 | 2.3332 | -0.1238 | 0.5114 | 0.0062 |
| H8 | y | -0.1983 | -0.0072 | -0.0976 | -0.3351 | -0.1591 | -0.0461 |
| H8 | z | 3.8137 | 0.2649 | 2.9464 | -0.2787 | 2.4998 | -0.0727 |
| O1 | x | 3.1423 | 5.4875 | 0.2924 | -0.0255 | 0.2249 | -0.2639 |
| O1 | y | 0.1199 | 0.6459 | -0.0796 | -3.0053 | -0.0516 | 0.4855 |
| O1 | z | -4.1986 | -13.6271 | -9.0272 | -0.1338 | -3.4662 | 0.0009 |
| O2 | x | 4.1586 | 11.0266 | 4.1979 | 0.0185 | -0.9687 | -0.2475 |
| O2 | y | 0.0376 | -1.8848 | -0.3628 | 2.1492 | -0.3424 | 0.3439 |
| O2 | z | -2.5636 | 7.0502 | 0.5527 | -0.1278 | 0.5484 | 0.0721 |
| O3 | x | -3.1423 | -5.4875 | -0.2924 | -0.0255 | -0.2249 | -0.2639 |
| O3 | y | 0.1199 | 0.6459 | -0.0796 | 3.0053 | -0.0516 | -0.4855 |
| O3 | z | 4.1986 | 13.6271 | 9.0272 | -0.1338 | 3.4662 | 0.0009 |
| O4 | x | -4.1586 | -11.0266 | -4.1979 | 0.0185 | 0.9687 | -0.2475 |
| O4 | y | 0.0376 | -1.8848 | -0.3628 | -2.1492 | -0.3424 | -0.3439 |
| O4 | z | 2.5636 | -7.0502 | -0.5527 | -0.1278 | -0.5484 | 0.0721 |
| O5 | x | -8.0124 | -2.6672 | -0.5527 | 0.5580 | 1.9985 | -0.4577 |
| O5 | y | -5.2671 | -5.1519 | -3.4445 | -1.4397 | 3.2040 | 0.2737 |
| O5 | z | 2.1961 | -0.3067 | 1.8366 | -0.9895 | -0.4616 | 1.0268 |
| O6 | x | 3.1408 | -2.2773 | 4.0936 | 0.5129 | -0.7027 | -1.3725 |
| O6 | y | -5.8759 | -3.7506 | -1.0670 | -0.0966 | 1.9058 | -1.3695 |
| O6 | z | -3.1088 | -0.3959 | -5.0251 | 0.3584 | 3.2824 | -0.3413 |
| O7 | x | 8.0124 | 2.6672 | 0.5527 | 0.5580 | -1.9985 | -0.4577 |
| O7 | y | -5.2671 | -5.1519 | -3.4445 | 1.4397 | 3.2040 | -0.2737 |
| O7 | z | -2.1961 | 0.3067 | -1.8366 | -0.9895 | 0.4616 | 1.0268 |
| O8 | x | -3.1408 | 2.2773 | -4.0936 | 0.5129 | 0.7027 | -1.3725 |
| O8 | y | -5.8759 | -3.7506 | -1.0670 | 0.0966 | 1.9058 | 1.3695 |
| O8 | z | 3.1088 | 0.3959 | 5.0251 | 0.3584 | -3.2824 | -0.3413 |
| O9 | x | 3.7450 | 8.7203 | 3.8285 | -0.5422 | 1.0555 | -0.5353 |
| O9 | y | -0.2429 | -1.7911 | -0.6329 | -2.1162 | -0.2811 | 0.9995 |
| O9 | z | -2.5380 | -10.7051 | -8.8126 | 0.0093 | -2.7410 | -0.1931 |
| O10 | x | 5.5273 | 9.6277 | 5.0541 | 0.1195 | 0.1517 | 0.1390 |
| O10 | y | 0.2725 | -0.9879 | -0.6252 | 2.2393 | -0.1565 | -0.7801 |
| O10 | z | -2.2929 | 10.2315 | 3.3643 | 0.1592 | 0.8820 | -0.2656 |
| O11 | x | -3.7450 | -8.7203 | -3.8285 | -0.5422 | -1.0555 | -0.5353 |
| O11 | y | -0.2429 | -1.7911 | -0.6329 | 2.1162 | -0.2811 | -0.9995 |
| O11 | z | 2.5380 | 10.7051 | 8.8126 | 0.0093 | 2.7410 | -0.1931 |
| O12 | x | -5.5273 | -9.6277 | -5.0541 | 0.1195 | -0.1517 | 0.1390 |
| O12 | y | 0.2725 | -0.9879 | -0.6252 | -2.2393 | -0.1565 | 0.7801 |
| O12 | z | 2.2929 | -10.2315 | -3.3643 | 0.1592 | -0.8820 | -0.2656 |
| O13 | x | -4.0923 | -4.4409 | 0.9534 | 0.0912 | 2.9221 | 0.0762 |
| O13 | y | 0.3373 | 0.4595 | 0.3108 | 0.1554 | 0.2587 | -1.8956 |
| O13 | z | 6.8853 | 2.6930 | 7.2772 | 0.6939 | 2.1750 | 0.2468 |
| O14 | x | 1.9369 | -2.6829 | 3.2146 | 0.6041 | -1.5671 | -1.2433 |
| O14 | y | -5.1171 | -4.0853 | -1.1927 | 0.1611 | 1.5952 | -1.5286 |
| O14 | z | -3.3294 | 0.2570 | -4.2354 | 0.2670 | 2.8396 | -0.0308 |
| O15 | x | 4.0923 | 4.4409 | -0.9534 | 0.0912 | -2.9221 | 0.0762 |
| O15 | y | 0.3373 | 0.4595 | 0.3108 | -0.1554 | 0.2587 | 1.8956 |
| O15 | z | -6.8853 | -2.6930 | -7.2772 | 0.6939 | -2.1750 | 0.2468 |
| O16 | x | -1.9369 | 2.6829 | -3.2146 | 0.6041 | 1.5671 | -1.2433 |
| O16 | y | -5.1171 | -4.0853 | -1.1927 | -0.1611 | 1.5952 | 1.5286 |
| O16 | z | 3.3294 | -0.2570 | 4.2354 | 0.2670 | -2.8396 | -0.0308 |
| K1 | x | -0.1057 | -0.6314 | -0.4937 | 0.0150 | -0.7691 | -0.0276 |
| K1 | y | -0.3314 | -0.4006 | -0.2415 | -0.0724 | 0.1896 | -0.4607 |
| K1 | z | 2.2274 | 1.2253 | 1.9436 | -0.0292 | 0.0675 | 0.1293 |
| K2 | x | 0.1057 | 0.6314 | 0.4937 | 0.0150 | 0.7691 | -0.0276 |
| K2 | y | -0.3314 | -0.4006 | -0.2415 | 0.0724 | 0.1896 | 0.4607 |
| K2 | z | -2.2274 | -1.2253 | -1.9436 | -0.0292 | -0.0675 | 0.1293 |
| K3 | x | -0.2590 | -0.5606 | -0.5225 | 0.0150 | -0.8694 | -0.1232 |
| K3 | y | -0.0047 | -0.0490 | -0.0460 | 0.3296 | -0.0067 | -0.7208 |
| K3 | z | 0.2934 | 1.0356 | 0.1897 | -0.0813 | 0.2524 | -0.0402 |
| K4 | x | 0.2590 | 0.5606 | 0.5225 | 0.0150 | 0.8694 | -0.1232 |
| K4 | y | -0.0047 | -0.0490 | -0.0460 | -0.3296 | -0.0067 | 0.7208 |
| K4 | z | -0.2934 | -1.0356 | -0.1897 | -0.0813 | -0.2524 | -0.0402 |
| Au1 | x | 4.0563 | -5.0316 | 5.1603 | 0.2031 | 5.1459 | 0.2230 |
| Au1 | y | 0.3056 | -1.2143 | -0.1897 | -8.2120 | -0.1190 | 1.2387 |
| Au1 | z | 4.0205 | 0.1019 | 3.6664 | 0.3493 | 3.4854 | 0.3371 |
| Au2 | x | -4.0563 | 5.0316 | -5.1603 | 0.2031 | -5.1459 | 0.2230 |
| Au2 | y | 0.3056 | -1.2143 | -0.1897 | 8.2120 | -0.1190 | -1.2387 |
| Au2 | z | -4.0205 | -0.1019 | -3.6664 | 0.3493 | -3.4854 | 0.3371 |
| Au3 | x | 2.2672 | -3.2937 | 2.5704 | -1.0857 | 4.6284 | -0.4321 |
| Au3 | y | -0.1254 | -1.1604 | -0.2912 | -4.7935 | -0.5645 | 4.8128 |
| Au3 | z | 4.8696 | -0.5323 | 0.3794 | 0.3637 | 2.7421 | 0.1234 |
| Au4 | x | -2.2672 | 3.2937 | -2.5704 | -1.0857 | -4.6284 | -0.4321 |
| Au4 | y | -0.1254 | -1.1604 | -0.2912 | 4.7935 | -0.5645 | -4.8128 |
| Au4 | z | -4.8696 | 0.5323 | -0.3794 | 0.3637 | -2.7421 | 0.1234 |
| Pb1 | x | 0.8412 | 4.5084 | -9.9928 | -0.5509 | -7.2479 | 1.0325 |
| Pb1 | y | 1.5388 | 3.6596 | 0.6439 | -1.1148 | -0.2383 | 7.5424 |
| Pb1 | z | -10.2924 | -16.0141 | -21.0758 | -0.0909 | -7.5377 | -0.7182 |
| Pb2 | x | 8.9854 | 2.8321 | 5.4502 | 0.4382 | -1.2954 | 0.3445 |
| Pb2 | y | -0.2203 | -1.2282 | 0.5854 | -2.6278 | 0.6883 | -2.7220 |
| Pb2 | z | -8.9094 | -20.6805 | -17.9722 | 0.4446 | -3.6285 | 0.2555 |
| Pb3 | x | -0.8412 | -4.5084 | 9.9928 | -0.5509 | 7.2479 | 1.0325 |
| Pb3 | y | 1.5388 | 3.6596 | 0.6439 | 1.1148 | -0.2383 | -7.5424 |
| Pb3 | z | 10.2924 | 16.0141 | 21.0758 | -0.0909 | 7.5377 | -0.7182 |
| Pb4 | x | -8.9854 | -2.8321 | -5.4502 | 0.4382 | 1.2954 | 0.3445 |
| Pb4 | y | -0.2203 | -1.2282 | 0.5854 | 2.6278 | 0.6883 | 2.7220 |
| Pb4 | z | 8.9094 | 20.6805 | 17.9722 | 0.4446 | 3.6285 | 0.2555 |
| Pb5 | x | 0.6705 | 10.9353 | -9.8212 | -0.3956 | -7.7131 | 0.4906 |
| Pb5 | y | 0.1163 | 2.0977 | 0.7507 | 1.8903 | -0.2671 | 8.8920 |
| Pb5 | z | -10.6147 | -14.1415 | -22.9665 | -0.3415 | -8.7048 | -0.1460 |
| Pb6 | x | 9.6231 | 7.5082 | 8.0924 | 0.4413 | -1.2408 | 0.4865 |
| Pb6 | y | 0.2580 | 1.2975 | 0.5931 | -2.5826 | 0.3527 | -1.9353 |
| Pb6 | z | -6.8946 | -20.6162 | -17.4362 | -0.4741 | -2.9677 | -0.2039 |
| Pb7 | x | -0.6705 | -10.9353 | 9.8212 | -0.3956 | 7.7131 | 0.4906 |
| Pb7 | y | 0.1163 | 2.0977 | 0.7507 | -1.8903 | -0.2671 | -8.8920 |
| Pb7 | z | 10.6147 | 14.1415 | 22.9665 | -0.3415 | 8.7048 | -0.1460 |
| Pb8 | x | -9.6231 | -7.5082 | -8.0924 | 0.4413 | 1.2408 | 0.4865 |
| Pb8 | y | 0.2580 | 1.2975 | 0.5931 | 2.5826 | 0.3527 | 1.9353 |
| Pb8 | z | 6.8946 | 20.6162 | 17.4362 | -0.4741 | 2.9677 | -0.2039 |

Summing over the atoms with a mode's eigenvector, over the roots of the masses, gives its Raman tensor, in Å²/√amu. A degenerate mode has one for each partner.

| cm⁻¹ | Symmetry | xx | yy | zz | yz | xz | xy |
| --- | --- | --- | --- | --- | --- | --- | --- |
| 16.9 | A | -0.028 | -0.029 | -0.018 | 0.000 | -0.051 | 0.000 |
| 25.9 | B | 0.000 | 0.000 | 0.000 | -0.025 | 0.000 | -0.002 |
| 29.2 | A | 0.009 | 0.032 | -0.254 | 0.000 | -0.123 | 0.000 |
| 31.1 | B | 0.000 | 0.000 | 0.000 | -0.184 | 0.000 | -0.152 |
| 35.7 | A | 0.188 | 0.197 | 0.055 | 0.000 | 0.001 | 0.000 |
| 37.8 | B | 0.000 | 0.000 | 0.000 | 0.011 | 0.000 | 0.022 |
| 42.3 | A | 0.333 | 0.517 | 0.286 | 0.000 | 0.341 | 0.000 |
| 43.7 | A | 0.299 | 0.510 | 0.393 | 0.000 | 0.384 | 0.000 |
| 50.5 | B | 0.000 | 0.000 | 0.000 | -0.556 | 0.000 | -0.427 |
| 51.5 | B | 0.000 | 0.000 | 0.000 | 0.221 | 0.000 | 0.226 |
| 51.7 | A | -0.103 | 0.153 | -0.256 | 0.000 | -0.110 | 0.000 |
| 53.2 | A | -0.006 | 0.150 | -0.380 | 0.000 | -0.123 | 0.000 |
| 54.2 | A | -0.154 | 0.656 | -0.125 | 0.000 | -0.151 | 0.000 |
| 54.7 | B | 0.000 | 0.000 | 0.000 | 0.206 | 0.000 | 0.345 |
| 55.5 | B | 0.000 | 0.000 | 0.000 | 0.155 | 0.000 | -0.059 |
| 59.4 | B | 0.000 | 0.000 | 0.000 | 0.012 | 0.000 | 0.013 |
| 59.6 | A | 0.493 | -0.263 | 0.462 | 0.000 | 0.366 | 0.000 |
| 62.1 | B | 0.000 | 0.000 | 0.000 | -0.101 | 0.000 | -0.449 |
| 64.8 | B | 0.000 | 0.000 | 0.000 | 0.125 | 0.000 | 0.000 |
| 64.9 | A | -0.425 | -0.456 | -0.079 | 0.000 | -0.283 | 0.000 |
| 66.0 | B | 0.000 | 0.000 | 0.000 | -0.104 | 0.000 | -0.018 |
| 68.8 | A | -0.190 | -0.651 | -0.177 | 0.000 | -0.410 | 0.000 |
| 70.8 | B | 0.000 | 0.000 | 0.000 | 0.013 | 0.000 | 0.101 |
| 72.4 | A | 0.216 | -0.292 | 0.306 | 0.000 | 0.598 | 0.000 |
| 76.0 | B | 0.000 | 0.000 | 0.000 | -0.046 | 0.000 | -0.029 |
| 76.0 | A | -0.138 | 1.064 | -0.138 | 0.000 | -0.110 | 0.000 |
| 78.0 | B | 0.000 | 0.000 | 0.000 | -0.157 | 0.000 | 0.089 |
| 78.9 | A | -0.102 | 0.063 | -0.241 | 0.000 | -0.264 | 0.000 |
| 81.5 | B | 0.000 | 0.000 | 0.000 | 0.527 | 0.000 | -0.824 |
| 82.1 | A | -0.044 | 0.081 | -0.116 | 0.000 | -0.351 | 0.000 |
| 88.1 | A | 0.137 | -0.410 | -0.132 | 0.000 | -0.334 | 0.000 |
| 90.7 | A | 0.586 | 1.052 | 0.948 | 0.000 | 0.560 | 0.000 |
| 91.5 | B | 0.000 | 0.000 | 0.000 | 0.046 | 0.000 | -0.071 |
| 95.8 | A | 0.164 | 0.502 | 0.281 | 0.000 | 0.170 | 0.000 |
| 97.4 | B | 0.000 | 0.000 | 0.000 | -0.239 | 0.000 | 0.291 |
| 99.9 | A | 0.581 | 0.629 | 1.421 | 0.000 | 0.666 | 0.000 |
| 102.2 | A | 0.006 | 0.356 | -0.687 | 0.000 | -0.508 | 0.000 |
| 104.5 | B | 0.000 | 0.000 | 0.000 | -0.052 | 0.000 | 0.012 |
| 109.5 | B | 0.000 | 0.000 | 0.000 | -0.057 | 0.000 | 0.067 |
| 113.5 | A | 0.304 | -0.726 | -1.015 | 0.000 | -0.599 | 0.000 |
| 114.4 | B | 0.000 | 0.000 | 0.000 | 0.144 | 0.000 | -0.380 |
| 122.1 | B | 0.000 | 0.000 | 0.000 | -0.118 | 0.000 | -0.126 |
| 122.8 | B | 0.000 | 0.000 | 0.000 | -0.065 | 0.000 | -0.020 |
| 123.5 | A | -0.495 | -0.121 | 0.431 | 0.000 | -0.047 | 0.000 |
| 125.9 | B | 0.000 | 0.000 | 0.000 | -0.064 | 0.000 | -0.116 |
| 130.6 | A | 1.152 | 0.609 | 2.253 | 0.000 | 0.255 | 0.000 |
| 133.4 | A | 0.128 | -0.430 | 0.001 | 0.000 | -0.055 | 0.000 |
| 137.0 | A | -0.504 | -0.357 | -0.775 | 0.000 | 0.045 | 0.000 |
| 139.5 | A | -1.129 | -1.035 | -1.309 | 0.000 | -0.082 | 0.000 |
| 163.2 | A | -1.174 | -0.937 | 0.355 | 0.000 | 0.038 | 0.000 |
| 165.5 | A | -0.102 | -0.550 | -0.303 | 0.000 | -0.387 | 0.000 |
| 173.1 | B | 0.000 | 0.000 | 0.000 | -0.075 | 0.000 | 0.013 |
| 184.3 | A | 0.341 | 0.106 | 0.183 | 0.000 | -0.580 | 0.000 |
| 184.6 | B | 0.000 | 0.000 | 0.000 | 0.133 | 0.000 | -0.064 |
| 189.4 | A | 0.708 | 1.168 | -0.347 | 0.000 | 0.343 | 0.000 |
| 193.4 | B | 0.000 | 0.000 | 0.000 | -0.101 | 0.000 | -0.041 |
| 198.8 | B | 0.000 | 0.000 | 0.000 | -0.023 | 0.000 | -0.317 |
| 215.7 | B | 0.000 | 0.000 | 0.000 | 0.180 | 0.000 | -0.119 |
| 235.5 | A | -0.039 | -0.100 | 0.042 | 0.000 | 0.012 | 0.000 |
| 238.2 | B | 0.000 | 0.000 | 0.000 | -0.072 | 0.000 | 0.699 |
| 277.2 | A | 0.124 | -0.296 | -0.449 | 0.000 | -0.098 | 0.000 |
| 278.7 | B | 0.000 | 0.000 | 0.000 | -0.106 | 0.000 | 0.119 |
| 285.0 | B | 0.000 | 0.000 | 0.000 | 0.454 | 0.000 | -0.817 |
| 310.6 | A | 0.166 | 0.805 | 0.322 | 0.000 | 0.285 | 0.000 |
| 320.7 | A | -0.162 | -1.452 | -0.581 | 0.000 | -0.062 | 0.000 |
| 326.5 | B | 0.000 | 0.000 | 0.000 | 0.994 | 0.000 | 0.272 |
| 331.6 | A | 2.125 | 7.427 | 4.923 | 0.000 | 1.625 | 0.000 |
| 337.7 | B | 0.000 | 0.000 | 0.000 | -0.003 | 0.000 | 0.024 |
| 338.9 | A | -0.639 | -3.121 | -2.634 | 0.000 | -0.624 | 0.000 |
| 338.9 | B | 0.000 | 0.000 | 0.000 | 0.261 | 0.000 | 0.514 |
| 348.0 | B | 0.000 | 0.000 | 0.000 | 0.281 | 0.000 | -0.103 |
| 355.2 | A | -0.147 | -0.146 | 0.049 | 0.000 | 0.261 | 0.000 |
| 357.4 | B | 0.000 | 0.000 | 0.000 | 1.412 | 0.000 | -0.994 |
| 362.6 | B | 0.000 | 0.000 | 0.000 | 0.129 | 0.000 | -0.130 |
| 363.5 | A | -1.015 | 1.594 | 0.292 | 0.000 | -0.065 | 0.000 |
| 367.2 | B | 0.000 | 0.000 | 0.000 | -0.322 | 0.000 | 0.102 |
| 373.4 | B | 0.000 | 0.000 | 0.000 | -0.107 | 0.000 | 0.003 |
| 378.4 | A | 0.860 | 4.272 | 1.629 | 0.000 | -0.468 | 0.000 |
| 383.4 | A | 3.277 | 3.146 | 1.081 | 0.000 | -1.148 | 0.000 |
| 389.8 | A | -2.453 | -2.829 | -1.227 | 0.000 | 0.384 | 0.000 |
| 400.2 | B | 0.000 | 0.000 | 0.000 | -0.331 | 0.000 | 0.138 |
| 425.5 | B | 0.000 | 0.000 | 0.000 | 0.156 | 0.000 | 0.111 |
| 427.4 | A | 0.941 | 0.101 | 1.199 | 0.000 | 0.138 | 0.000 |
| 438.4 | A | -0.233 | -1.756 | -0.168 | 0.000 | 0.027 | 0.000 |
| 449.2 | B | 0.000 | 0.000 | 0.000 | 0.187 | 0.000 | 0.191 |
| 509.5 | A | 1.946 | 0.180 | 1.074 | 0.000 | -0.858 | 0.000 |
| 514.8 | B | 0.000 | 0.000 | 0.000 | -0.162 | 0.000 | 0.166 |
| 520.8 | A | 1.501 | 0.190 | -0.070 | 0.000 | -0.025 | 0.000 |
| 523.7 | B | 0.000 | 0.000 | 0.000 | 0.004 | 0.000 | -0.025 |
| 529.3 | A | 1.726 | -0.530 | 0.755 | 0.000 | -0.595 | 0.000 |
| 545.0 | B | 0.000 | 0.000 | 0.000 | -0.126 | 0.000 | 0.167 |
| 551.8 | A | -2.814 | 0.183 | -2.922 | 0.000 | 1.337 | 0.000 |
| 555.6 | B | 0.000 | 0.000 | 0.000 | 0.040 | 0.000 | -0.059 |
| 805.0 | B | 0.000 | 0.000 | 0.000 | 0.299 | 0.000 | -0.594 |
| 840.3 | A | -0.779 | -0.361 | -0.606 | 0.000 | 0.621 | 0.000 |
| 857.9 | B | 0.000 | 0.000 | 0.000 | -0.106 | 0.000 | 0.173 |
| 858.8 | A | -0.018 | -0.695 | -0.038 | 0.000 | -0.127 | 0.000 |
| 906.9 | A | -1.258 | 0.227 | -0.442 | 0.000 | 0.569 | 0.000 |
| 908.7 | B | 0.000 | 0.000 | 0.000 | 0.545 | 0.000 | -0.052 |
| 910.5 | A | -0.221 | 0.289 | 0.248 | 0.000 | -0.467 | 0.000 |
| 980.5 | A | -0.618 | 0.283 | -0.476 | 0.000 | -1.336 | 0.000 |
| 981.8 | B | 0.000 | 0.000 | 0.000 | 0.271 | 0.000 | 0.223 |
| 1012.2 | B | 0.000 | 0.000 | 0.000 | 0.080 | 0.000 | -0.305 |
| 1013.4 | A | -0.200 | 0.608 | 0.652 | 0.000 | 0.804 | 0.000 |
| 1085.3 | B | 0.000 | 0.000 | 0.000 | 0.263 | 0.000 | -0.281 |
| 1086.7 | A | 0.512 | -0.533 | -0.940 | 0.000 | 0.095 | 0.000 |
| 1091.4 | B | 0.000 | 0.000 | 0.000 | 0.680 | 0.000 | -0.180 |
| 1151.2 | A | 0.267 | 0.195 | 0.152 | 0.000 | -0.043 | 0.000 |
| 1151.4 | B | 0.000 | 0.000 | 0.000 | 0.826 | 0.000 | -1.493 |
| 3209.3 | B | 0.000 | 0.000 | 0.000 | -0.736 | 0.000 | 2.741 |
| 3209.4 | A | -10.413 | -9.831 | -3.282 | 0.000 | 2.516 | 0.000 |
| 3360.4 | A | -6.636 | -7.750 | -4.368 | 0.000 | 4.392 | 0.000 |
| 3365.1 | B | 0.000 | 0.000 | 0.000 | 1.440 | 0.000 | -5.426 |
| 3365.6 | A | 2.193 | 3.828 | -0.683 | 0.000 | -3.203 | 0.000 |
| 3433.7 | B | 0.000 | 0.000 | 0.000 | -3.334 | 0.000 | 3.949 |
| 3448.3 | B | 0.000 | 0.000 | 0.000 | -0.274 | 0.000 | -1.565 |
| 3452.1 | A | -7.343 | -1.350 | -5.530 | 0.000 | -2.730 | 0.000 |

## The lines of a powder

A powder sees only a tensor's mean a and its anisotropy γ, summed in squares over any partners. The activity, here for each primitive cell, is 45a² + 7γ², and the depolarisation ratio is 3γ²/(45a² + 4γ²), which is 0.75 unless the mode keeps the whole symmetry. For the strongest line, at 332 cm⁻¹ (A), a² = 23.2793 and γ² = 29.0222 Å⁴/amu, so 45a² + 7γ² = 1250.73. A line's area is the activity times (ν₀ − ν)⁴ (n + 1)/ν, where ν₀ is the laser's 18,797 cm⁻¹ and n is the mode's occupation, here 0.256 at 300 K. These modes include polar ones. Light that is sent straight back makes a wave along its own path, whose field mixes those modes and moves some of their scattering to other frequencies. So the waves were found for 300 directions, and each one's scattering was shared among the modes that it is made of, with a weight of 1/(1 + (Δ/15 cm⁻¹)⁴) for its distance Δ from each. That usually lowers a polar line's activity, and mixing can raise it. The depolarisation ratios are those of the plain tensors. For this line the activity that is seen becomes 1208.10. As the share of the light that is sent straight back, this line's is 486 × 10⁻⁹ per cm and steradian.

| cm⁻¹ | Symmetry | a² | γ² | Activity (Å⁴/amu) | Activity seen | Depolarisation | Area (strongest = 100) | Kinetic energy and motion |
| --- | --- | --- | --- | --- | --- | --- | --- | --- |
| 16.9 | A | 0.0006 | 0.0080 | 0.0841 | 0.0977 | 0.40 | 1.7 | Pb 69%, Au 16% |
| 25.9 | B | 0 | 0.0019 | 0.0131 | 0.0119 | 0.75 | 0.1 | Pb 79% |
| 29.2 | A | 0.0051 | 0.121 | 1.08 | 1.04 | 0.51 | 6.4 | Pb 45%, Au 41% |
| 31.1 | B | 0 | 0.171 | 1.19 | 1.19 | 0.75 | 6.4 | Au 67%, O 16% |
| 35.7 | A | 0.0215 | 0.0191 | 1.10 | 4.02 | 0.05 | 16.7 | Pb 66%, Au 23% |
| 37.8 | B | 0 | 0.0018 | 0.0128 | 0.144 | 0.75 | 0.5 | Pb 71%, Au 22% |
| 42.3 | A | 0.143 | 0.393 | 9.20 | 5.46 | 0.15 | 16.4 | Pb 49%, Au 34% |
| 43.7 | A | 0.160 | 0.475 | 10.5 | 11.0 | 0.16 | 31.0 | Pb 46%, Au 40% |
| 50.5 | B | 0 | 1.47 | 10.3 | 10.5 | 0.75 | 22.5 | Pb 52%, Au 40% |
| 51.5 | B | 0 | 0.299 | 2.09 | 2.01 | 0.75 | 4.1 | Pb 62%, Au 15% |
| 51.7 | A | 0.0047 | 0.164 | 1.36 | 1.55 | 0.57 | 3.2 | Au 43%, Pb 39%, O 15% |
| 53.2 | A | 0.0062 | 0.268 | 2.16 | 3.39 | 0.60 | 6.6 | Pb 50%, Au 16%, O 16% |
| 54.2 | A | 0.0158 | 0.701 | 5.62 | 3.45 | 0.60 | 6.5 | Pb 42%, O 22%, Au 19% |
| 54.7 | B | 0 | 0.485 | 3.40 | 3.65 | 0.75 | 6.7 | Pb 53%, Au 28% |
| 55.5 | B | 0 | 0.0826 | 0.578 | 0.673 | 0.75 | 1.2 | Pb 65%, Au 18% |
| 59.4 | B | 0 | 0.0009 | 0.0065 | 0.287 | 0.75 | 0.5 | Pb 57%, K 17% |
| 59.6 | A | 0.0533 | 0.952 | 9.06 | 8.33 | 0.46 | 13.0 | Au 46%, Pb 36% |
| 62.1 | B | 0 | 0.635 | 4.45 | 4.60 | 0.75 | 6.7 | Pb 78% |
| 64.8 | B | 0 | 0.0466 | 0.326 | 1.71 | 0.75 | 2.3 | Pb 45%, Au 33% |
| 64.9 | A | 0.102 | 0.371 | 7.20 | 5.33 | 0.18 | 7.1 | Au 47%, Pb 24%, K 23% |
| 66.0 | B | 0 | 0.0335 | 0.235 | 0.468 | 0.75 | 0.6 | Au 38%, Pb 29%, K 19% |
| 68.8 | A | 0.115 | 0.724 | 10.3 | 8.34 | 0.27 | 10.0 | O 28%, Pb 27%, K 25% |
| 70.8 | B | 0 | 0.0311 | 0.217 | 3.66 | 0.75 | 4.2 | Pb 64% |
| 72.4 | A | 0.0059 | 1.39 | 9.97 | 6.43 | 0.72 | 7.0 | Pb 54%, Au 23%, O 16% |
| 76.0 | B | 0 | 0.0088 | 0.0613 | 1.49 | 0.75 | 1.5 | Au 51%, Pb 35% |
| 76.0 | A | 0.0689 | 1.48 | 13.5 | 12.0 | 0.49 | 11.9 | Pb 42%, Au 30%, K 20% |
| 78.0 | B | 0 | 0.0979 | 0.685 | 1.77 | 0.75 | 1.7 | K 51%, Pb 24%, Au 18% |
| 78.9 | A | 0.0087 | 0.278 | 2.34 | 4.15 | 0.55 | 3.8 | K 34%, Pb 22%, Au 22% |
| 81.5 | B | 0 | 2.87 | 20.1 | 16.4 | 0.75 | 14.3 | Au 39%, Pb 37%, K 22% |
| 82.1 | A | 0.0007 | 0.399 | 2.83 | 5.79 | 0.74 | 5.0 | Pb 51%, K 20% |
| 88.1 | A | 0.0182 | 0.560 | 4.74 | 4.21 | 0.55 | 3.2 | Pb 50%, K 28% |
| 90.7 | A | 0.743 | 1.12 | 41.3 | 34.5 | 0.09 | 24.8 | K 40%, Pb 34% |
| 91.5 | B | 0 | 0.0211 | 0.148 | 6.21 | 0.75 | 4.4 | K 36%, Au 32%, Pb 26% |
| 95.8 | A | 0.0996 | 0.175 | 5.71 | 3.57 | 0.10 | 2.3 | Pb 37%, K 33%, Au 18% |
| 97.4 | B | 0 | 0.426 | 2.98 | 2.54 | 0.75 | 1.6 | K 69%, Pb 15% |
| 99.9 | A | 0.769 | 2.00 | 48.6 | 50.0 | 0.14 | 30.2 | K 45%, Pb 45% |
| 102.2 | A | 0.0118 | 1.62 | 11.9 | 8.65 | 0.69 | 5.0 | K 40%, Pb 31%, O 25% |
| 104.5 | B | 0 | 0.0087 | 0.0610 | 1.44 | 0.75 | 0.8 | K 81% |
| 109.5 | B | 0 | 0.0231 | 0.162 | 10.3 | 0.75 | 5.3 | K 66%, Pb 21% |
| 113.5 | A | 0.229 | 2.52 | 27.9 | 12.5 | 0.37 | 6.0 | O 48%, Pb 36% |
| 114.4 | B | 0 | 0.495 | 3.47 | 3.48 | 0.75 | 1.6 | K 61%, O 22% |
| 122.1 | B | 0 | 0.0897 | 0.628 | 1.35 | 0.75 | 0.6 | Pb 48%, O 31% |
| 122.8 | B | 0 | 0.0141 | 0.0986 | 1.66 | 0.75 | 0.7 | Pb 83% |
| 123.5 | A | 0.0038 | 0.658 | 4.78 | 4.05 | 0.70 | 1.7 | K 51%, Pb 22%, O 21% |
| 125.9 | B | 0 | 0.0528 | 0.370 | 1.11 | 0.75 | 0.4 | Pb 50%, O 30% |
| 130.6 | A | 1.79 | 2.30 | 96.7 | 93.1 | 0.08 | 35.0 | Pb 76% |
| 133.4 | A | 0.0101 | 0.266 | 2.32 | 2.70 | 0.53 | 1.0 | O 35%, Pb 35%, K 21% |
| 137.0 | A | 0.297 | 0.141 | 14.4 | 15.4 | 0.03 | 5.3 | K 57%, O 19%, Pb 19% |
| 139.5 | A | 1.34 | 0.0786 | 60.8 | 55.7 | 0.00 | 18.6 | Pb 47%, O 28%, K 20% |
| 163.2 | A | 0.343 | 2.04 | 29.7 | 28.0 | 0.26 | 7.2 | O 82%; shifts OH groups |
| 165.5 | A | 0.101 | 0.601 | 8.76 | 4.41 | 0.26 | 1.1 | O 78% |
| 173.1 | B | 0 | 0.0174 | 0.122 | 1.69 | 0.75 | 0.4 | O 73%, K 18%; shifts OH groups |
| 184.3 | A | 0.0441 | 1.05 | 9.34 | 8.36 | 0.51 | 1.7 | O 78%; shifts OH groups |
| 184.6 | B | 0 | 0.0649 | 0.455 | 2.29 | 0.75 | 0.5 | O 84%; shifts OH groups |
| 189.4 | A | 0.260 | 2.16 | 26.8 | 26.6 | 0.32 | 5.3 | O 82%; shifts OH groups |
| 193.4 | B | 0 | 0.0359 | 0.251 | 1.26 | 0.75 | 0.2 | O 83%; shifts OH groups |
| 198.8 | B | 0 | 0.303 | 2.12 | 2.22 | 0.75 | 0.4 | O 94% |
| 215.7 | B | 0 | 0.140 | 0.978 | 1.19 | 0.75 | 0.2 | O 93% |
| 235.5 | A | 0.0011 | 0.0157 | 0.158 | 1.38 | 0.43 | 0.2 | O 73%, K 26%; shifts OH groups |
| 238.2 | B | 0 | 1.48 | 10.4 | 10.1 | 0.75 | 1.4 | O 76%, K 23%; shifts OH groups |
| 277.2 | A | 0.0428 | 0.293 | 3.97 | 4.08 | 0.28 | 0.4 | O 91%; shifts OH groups |
| 278.7 | B | 0 | 0.0762 | 0.533 | 0.799 | 0.75 | 0.1 | O 91%; shifts OH groups |
| 285.0 | B | 0 | 2.62 | 18.3 | 15.8 | 0.75 | 1.6 | O 91%; shifts OH groups |
| 310.6 | A | 0.186 | 0.577 | 12.4 | 12.5 | 0.16 | 1.1 | O 98% |
| 320.7 | A | 0.535 | 1.31 | 33.3 | 46.4 | 0.13 | 4.0 | O 99% |
| 326.5 | B | 0 | 3.18 | 22.3 | 34.0 | 0.75 | 2.9 | O 96% |
| 331.6 | A | 23.3 | 29.0 | 1251 | 1208 | 0.07 | 100.0 | O 95% |
| 337.7 | B | 0 | 0.0018 | 0.0126 | 6.22 | 0.75 | 0.5 | O 97% |
| 338.9 | A | 4.54 | 6.36 | 249 | 231 | 0.08 | 18.5 | O 96% |
| 338.9 | B | 0 | 0.996 | 6.97 | 24.6 | 0.75 | 2.0 | O 92%; shifts OH groups |
| 348.0 | B | 0 | 0.269 | 1.89 | 8.77 | 0.75 | 0.7 | O 93% |
| 355.2 | A | 0.0066 | 0.242 | 1.99 | 2.33 | 0.57 | 0.2 | O 92%; shifts OH groups |
| 357.4 | B | 0 | 8.94 | 62.6 | 49.3 | 0.75 | 3.7 | O 94% |
| 362.6 | B | 0 | 0.101 | 0.707 | 4.67 | 0.75 | 0.3 | O 96% |
| 363.5 | A | 0.0844 | 5.12 | 39.6 | 37.5 | 0.63 | 2.7 | O 95% |
| 367.2 | B | 0 | 0.343 | 2.40 | 12.9 | 0.75 | 0.9 | O 91%; shifts OH groups |
| 373.4 | B | 0 | 0.0346 | 0.242 | 8.49 | 0.75 | 0.6 | O 96% |
| 378.4 | A | 5.08 | 10.3 | 300 | 288 | 0.11 | 19.7 | O 95% |
| 383.4 | A | 6.26 | 8.51 | 341 | 314 | 0.08 | 21.1 | O 93%; shifts OH groups |
| 389.8 | A | 4.71 | 2.55 | 230 | 205 | 0.03 | 13.4 | O 92%; shifts OH groups |
| 400.2 | B | 0 | 0.386 | 2.71 | 3.76 | 0.75 | 0.2 | O 91% |
| 425.5 | B | 0 | 0.110 | 0.768 | 2.96 | 0.75 | 0.2 | O 94% |
| 427.4 | A | 0.558 | 1.05 | 32.5 | 30.6 | 0.11 | 1.8 | O 96% |
| 438.4 | A | 0.517 | 2.42 | 40.2 | 38.6 | 0.22 | 2.1 | O 97% |
| 449.2 | B | 0 | 0.214 | 1.50 | 1.90 | 0.75 | 0.1 | O 94% |
| 509.5 | A | 1.14 | 4.55 | 83.0 | 82.9 | 0.20 | 3.7 | O 98%; stretches Au–O |
| 514.8 | B | 0 | 0.161 | 1.13 | 2.15 | 0.75 | 0.1 | O 85%; shifts OH groups, stretching Au–O |
| 520.8 | A | 0.292 | 2.13 | 28.0 | 26.4 | 0.29 | 1.2 | O 91%; stretches Au–O |
| 523.7 | B | 0 | 0.0020 | 0.0138 | 3.95 | 0.75 | 0.2 | O 97%; stretches Au–O |
| 529.3 | A | 0.423 | 4.90 | 53.3 | 51.7 | 0.38 | 2.2 | O 88%; stretches Au–O |
| 545.0 | B | 0 | 0.131 | 0.920 | 5.08 | 0.75 | 0.2 | O 98%; stretches Au–O |
| 551.8 | A | 3.43 | 14.7 | 257 | 236 | 0.21 | 9.6 | O 91%; shifts OH groups, stretching Au–O |
| 555.6 | B | 0 | 0.0152 | 0.106 | 10.4 | 0.75 | 0.4 | O 88%; shifts OH groups, stretching Au–O |
| 805.0 | B | 0 | 1.33 | 9.29 | 9.19 | 0.75 | 0.2 | H 94%; turns OH groups |
| 840.3 | A | 0.339 | 1.29 | 24.3 | 24.2 | 0.19 | 0.6 | H 97%; turns OH groups |
| 857.9 | B | 0 | 0.123 | 0.860 | 1.37 | 0.75 | 0.0 | H 99%; turns OH groups |
| 858.8 | A | 0.0628 | 0.493 | 6.28 | 5.74 | 0.31 | 0.1 | H 99%; turns OH groups |
| 906.9 | A | 0.241 | 2.63 | 29.3 | 29.2 | 0.37 | 0.6 | H 99%; turns OH groups |
| 908.7 | B | 0 | 0.898 | 6.28 | 5.92 | 0.75 | 0.1 | H 96%; turns OH groups |
| 910.5 | A | 0.0111 | 0.896 | 6.77 | 7.10 | 0.66 | 0.2 | H 96%; turns OH groups |
| 980.5 | A | 0.0731 | 6.06 | 45.7 | 45.3 | 0.66 | 0.9 | H 97%; turns OH groups |
| 981.8 | B | 0 | 0.369 | 2.58 | 3.26 | 0.75 | 0.1 | H 97%; turns OH groups |
| 1012.2 | B | 0 | 0.299 | 2.09 | 5.35 | 0.75 | 0.1 | H 97%; turns OH groups |
| 1013.4 | A | 0.125 | 2.63 | 24.0 | 20.3 | 0.49 | 0.4 | H 96%; turns OH groups |
| 1085.3 | B | 0 | 0.444 | 3.11 | 3.60 | 0.75 | 0.1 | H 96%; turns OH groups |
| 1086.7 | A | 0.103 | 1.71 | 16.6 | 16.0 | 0.45 | 0.3 | H 96%; turns OH groups |
| 1091.4 | B | 0 | 1.48 | 10.4 | 10.4 | 0.75 | 0.2 | H 96%; turns OH groups |
| 1151.2 | A | 0.0419 | 0.0157 | 2.00 | 1.80 | 0.02 | 0.0 | H 94%; turns OH groups |
| 1151.4 | B | 0 | 8.73 | 61.1 | 61.4 | 0.75 | 1.0 | H 94%; turns OH groups |
| 3209.3 | B | 0 | 24.2 | 169 | 898 | 0.75 | 3.1 | H 94%; stretches O–H |
| 3209.4 | A | 61.5 | 66.0 | 3230 | 2407 | 0.07 | 8.3 | H 94%; stretches O–H |
| 3360.4 | A | 39.1 | 66.8 | 2226 | 2075 | 0.10 | 6.6 | H 94%; stretches O–H |
| 3365.1 | B | 0 | 94.5 | 662 | 602 | 0.75 | 1.9 | H 94%; stretches O–H |
| 3365.6 | A | 3.17 | 46.4 | 467 | 727 | 0.42 | 2.3 | H 94%; stretches O–H |
| 3433.7 | B | 0 | 80.1 | 561 | 525 | 0.75 | 1.6 | H 94%; stretches O–H |
| 3448.3 | B | 0 | 7.58 | 53.0 | 70.9 | 0.75 | 0.2 | H 94%; stretches O–H |
| 3452.1 | A | 22.5 | 50.7 | 1366 | 1368 | 0.13 | 4.1 | H 94%; stretches O–H |

The Raman tensors are static ones, which hold for a laser well below the crystal's electronic transitions. On its k-mesh, r²SCAN+rVV10 gives a gap of 2.33 eV and a smallest direct gap of 2.67 eV. The r²SCAN run for the field gives a gap of 2.32 eV on its own mesh. HSE06 gives 3.15 eV, on the mesh of its run in a field. The laser's 2.33 eV lies within the range of these gaps, so the light may be absorbed, and the scattering may be resonant or nearly so.

These gaps are only a guide to where absorption starts, since semilocal functionals tend to make gaps too small, a k-mesh can miss the band edges, and excitons are left out. The modes' frequencies and symmetries don't depend on the laser, but the strengths are those of scattering far from resonance, and a spectrum measured with this laser may have different ones.

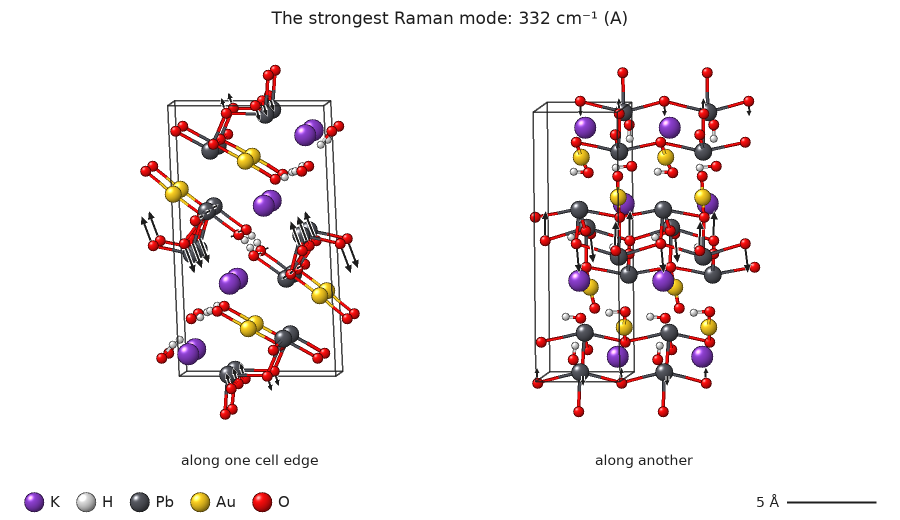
The strongest Raman mode of polymorph F3 of KH2Pb2AuO4, at 332 cm⁻¹ (A). Its kinetic energy and motion: O 95%. The arrows give the atoms' displacements, much enlarged and seen along two edges of the cell. Those under 15% of the largest are left out.

With each line a Lorentzian of 6 cm⁻¹, an assumed width, the spectrum's peaks are as follows, in % of the tallest.

| cm⁻¹ | Height |
| --- | --- |
| 18 | 4.1 |
| 36 | 28.5 |
| 43 | 53.2 |
| 51 | 48.2 |
| 60 | 31.7 |
| 70 | 28.1 |
| 76 | 29.9 |
| 81 | 31.7 |
| 91 | 38.0 |
| 100 | 39.7 |
| 110 | 14.0 |
| 113 | 13.9 |
| 131 | 38.6 |
| 139 | 26.0 |
| 163 | 8.8 |
| 189 | 6.4 |
| 216 | 0.7 |
| 238 | 1.8 |
| 278 | 1.3 |
| 285 | 2.3 |
| 332 | 100.0 |
| 358 | 7.0 |
| 364 | 6.6 |
| 379 | 26.4 |
| 383 | 28.3 |
| 389 | 18.6 |
| 427 | 2.4 |
| 438 | 2.5 |
| 510 | 3.9 |
| 521 | 1.9 |
| 529 | 2.6 |
| 552 | 9.5 |
| 805 | 0.2 |
| 840 | 0.6 |
| 859 | 0.2 |
| 907 | 0.8 |
| 980 | 0.9 |
| 1013 | 0.5 |
| 1087 | 0.4 |
| 1151 | 1.0 |
| 3209 | 10.9 |
| 3361 | 7.5 |
| 3434 | 1.7 |
| 3452 | 4.1 |

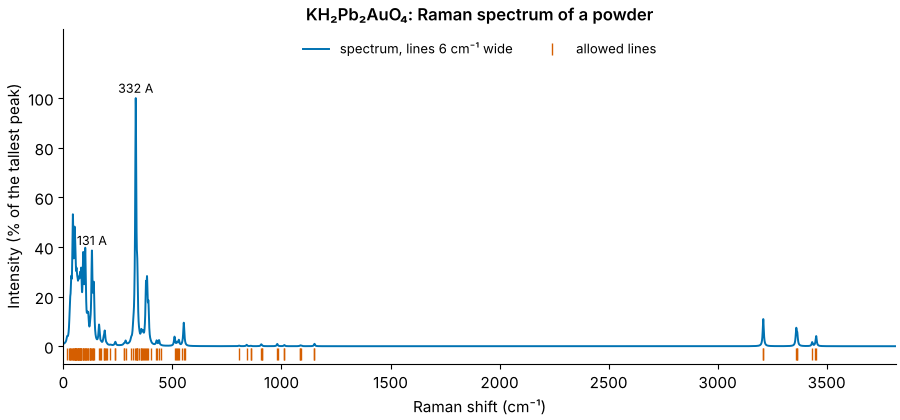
The Stokes Raman spectrum of a powder of polymorph F3 of KH2Pb2AuO4, for a laser at 532 nm and 300 K, with resonance left out, with an assumed width of 6 cm⁻¹. The ticks mark every real line that symmetry allows.

## Error bars

The program's estimate of 0.318 Å² is 1% of the largest slope, 23 Å². An area goes as a slope's square, so the strongest lines' areas are within about 3%, and weak lines' less well.

The error bars are numerical, and rounded up. They leave out the functional's own error, which is usually the larger, and all effects of temperature.

```
Our DFT code, r²SCAN, the Raman tensors by third-order perturbation theory: 40 atoms (P2_1 at rest), 5×3×2 k-points, 500 eV, 23 s on one NVIDIA H100 GPU
```

## Limits

The polarisability is the static one. Widths are assumed, and overtones and longitudinal lines are left out.
